# Infrared spectrum and reflectivity: Sr3V5F26, polymorph S2

The nominal charges in Sr3V5F26 are Sr +2, V +4 and F -1.

## The lines

A vibration absorbs infrared light if it moves charge. Its dipole p is the sum over the atoms of the Born charge times the mass-weighted eigenvector over the root of the mass. The modes are from r²SCAN+rVV10 with a Hubbard U of 5.04 eV on V and the Born charges from HSE06, both in our DFT code. A line's strength, averaged over directions, is 974.88 |p|² in km/mol of cells, with p in e/√amu. For the strongest, at 597 cm⁻¹ (A), that is 974.88 × 1.24403 = 1212.8 km/mol, and the cell holds one formula unit.

The log of the vibrations tells of the spins and the U.

| cm⁻¹ | µm | Symmetry | Strength (km/mol per formula unit) | Share of all (%) | Share along x, y, z (%) | Kinetic energy and motion |
| --- | --- | --- | --- | --- | --- | --- |
| 38.1 | 262.4 | A | 2.82 | 0.0 | 0 100 0 | F 77%; bends V₅F₂₆ groups |
| 45.4 | 220.3 | A | 25.5 | 0.2 | 76 5 19 | F 76%; bends V₅F₂₆ groups |
| 57.0 | 175.3 | A | 10.9 | 0.1 | 47 5 48 | F 54%, Sr 35% |
| 63.1 | 158.5 | A | 23.7 | 0.2 | 97 2 1 | F 48%, Sr 29%, V 23% |
| 67.6 | 148.0 | A | 22.5 | 0.2 | 55 12 34 | F 49%, Sr 36%; bends V₅F₂₆ groups |
| 75.2 | 133.1 | A | 47.4 | 0.3 | 51 39 10 | F 65%, Sr 23% |
| 79.6 | 125.7 | A | 2.92 | 0.0 | 79 3 17 | F 60%, Sr 27%; bends V₅F₂₆ groups |
| 86.4 | 115.7 | A | 12.1 | 0.1 | 89 9 1 | F 62%, Sr 31%; bends V₅F₂₆ groups |
| 87.6 | 114.1 | A | 25.8 | 0.2 | 4 78 19 | F 59%, Sr 28% |
| 93.0 | 107.5 | A | 19.2 | 0.1 | 8 65 26 | F 69%, Sr 20%; bends V₅F₂₆ groups |
| 95.5 | 104.7 | A | 41.6 | 0.3 | 93 1 6 | F 63%, Sr 29%; bends V₅F₂₆ groups |
| 98.2 | 101.8 | A | 56.9 | 0.4 | 15 54 31 | F 61%, Sr 27%; bends V₅F₂₆ groups |
| 102.2 | 97.9 | A | 53.3 | 0.4 | 98 0 2 | F 69%, Sr 19%; bends V₅F₂₆ groups |
| 105.3 | 94.9 | A | 8.64 | 0.1 | 25 38 37 | F 78%; bends V₅F₂₆ groups |
| 111.0 | 90.1 | A | 56.6 | 0.4 | 67 32 1 | F 59%, Sr 35% |
| 114.3 | 87.5 | A | 16.1 | 0.1 | 37 57 6 | F 65%, Sr 19%, V 16%; bends V₅F₂₆ groups |
| 117.1 | 85.4 | A | 85.4 | 0.6 | 65 0 35 | F 62%, Sr 26%; bends V₅F₂₆ groups |
| 117.7 | 84.9 | A | 50.4 | 0.4 | 7 55 38 | F 83%; bends V₅F₂₆ groups |
| 120.7 | 82.8 | A | 53.9 | 0.4 | 81 7 12 | F 77%, Sr 15%; bends V₅F₂₆ groups |
| 131.2 | 76.2 | A | 3.37 | 0.0 | 15 82 2 | F 68%, Sr 22%; bends V₅F₂₆ groups |
| 135.0 | 74.1 | A | 137 | 1.0 | 19 79 1 | F 67%, Sr 25%; bends V₅F₂₆ groups |
| 138.6 | 72.2 | A | 23.3 | 0.2 | 17 8 76 | F 80%; bends V₅F₂₆ groups |
| 139.9 | 71.5 | A | 73.1 | 0.5 | 60 0 40 | F 72%, Sr 20%; bends V₅F₂₆ groups |
| 146.4 | 68.3 | A | 57.3 | 0.4 | 13 0 87 | F 79%, Sr 16%; bends V₅F₂₆ groups |
| 148.1 | 67.5 | A | 57.5 | 0.4 | 67 31 2 | F 75%, Sr 17%; bends V₅F₂₆ groups |
| 149.4 | 67.0 | A | 81.1 | 0.6 | 5 6 90 | F 81%; bends V₅F₂₆ groups |
| 152.6 | 65.5 | A | 76.7 | 0.6 | 10 10 80 | F 68%, Sr 23%; bends V₅F₂₆ groups |
| 158.8 | 63.0 | A | 22.6 | 0.2 | 11 75 15 | F 69%, Sr 26%; bends V₅F₂₆ groups |
| 160.4 | 62.4 | A | 81.8 | 0.6 | 17 55 29 | F 82%; bends V₅F₂₆ groups |
| 163.6 | 61.1 | A | 103 | 0.7 | 2 83 15 | F 75%, Sr 21%; bends V₅F₂₆ groups |
| 168.8 | 59.3 | A | 66.4 | 0.5 | 1 86 13 | F 73%, Sr 17%; bends V₅F₂₆ groups |
| 169.9 | 58.9 | A | 19.5 | 0.1 | 6 72 22 | F 68%, Sr 28%; bends V₅F₂₆ groups |
| 172.4 | 58.0 | A | 13.3 | 0.1 | 40 45 15 | F 77%, Sr 18%; bends V₅F₂₆ groups |
| 176.1 | 56.8 | A | 51.2 | 0.4 | 5 95 0 | F 75%, Sr 19%; bends V₅F₂₆ groups |
| 183.3 | 54.6 | A | 40.9 | 0.3 | 0 73 27 | F 87%; bends V₅F₂₆ groups |
| 188.3 | 53.1 | A | 32.5 | 0.2 | 0 11 89 | F 89%; bends V₅F₂₆ groups |
| 192.9 | 51.9 | A | 54.4 | 0.4 | 10 66 24 | F 89%; bends V₅F₂₆ groups |
| 195.3 | 51.2 | A | 41.2 | 0.3 | 29 50 21 | F 79%; bends V₅F₂₆ groups |
| 204.6 | 48.9 | A | 63.6 | 0.5 | 23 31 46 | F 90%; bends V₅F₂₆ groups |
| 210.9 | 47.4 | A | 7.28 | 0.1 | 6 0 93 | F 91%; bends V₅F₂₆ groups |
| 214.5 | 46.6 | A | 85.2 | 0.6 | 8 3 89 | F 88%; bends V₅F₂₆ groups |
| 215.2 | 46.5 | A | 22.8 | 0.2 | 1 73 26 | F 88%; bends V₅F₂₆ groups |
| 219.2 | 45.6 | A | 14.2 | 0.1 | 15 82 3 | F 94%; bends V₅F₂₆ groups |
| 227.7 | 43.9 | A | 13.3 | 0.1 | 32 53 15 | F 90%; bends V₅F₂₆ groups |
| 233.1 | 42.9 | A | 134 | 1.0 | 6 37 57 | F 87%; bends V₅F₂₆ groups |
| 236.8 | 42.2 | A | 83.6 | 0.6 | 1 54 44 | F 79%, V 19%; bends V₅F₂₆ groups |
| 240.5 | 41.6 | A | 10.9 | 0.1 | 0 67 33 | F 90%; bends V₅F₂₆ groups |
| 246.0 | 40.7 | A | 18.8 | 0.1 | 2 3 95 | F 95%; bends V₅F₂₆ groups |
| 248.9 | 40.2 | A | 4.82 | 0.0 | 87 13 0 | F 89%; bends V₅F₂₆ groups |
| 256.4 | 39.0 | A | 32.2 | 0.2 | 26 71 3 | F 83%; bends V₅F₂₆ groups |
| 257.6 | 38.8 | A | 104 | 0.8 | 0 74 26 | F 83%; bends V₅F₂₆ groups |
| 264.8 | 37.8 | A | 12.0 | 0.1 | 26 0 74 | F 86%; bends V₅F₂₆ groups |
| 270.4 | 37.0 | A | 45.8 | 0.3 | 0 86 14 | F 83%, V 16%; bends V₅F₂₆ groups |
| 275.4 | 36.3 | A | 26.4 | 0.2 | 20 72 8 | F 85%; bends V₅F₂₆ groups |
| 277.7 | 36.0 | A | 129 | 0.9 | 8 14 79 | F 86%; bends V₅F₂₆ groups |
| 283.1 | 35.3 | A | 61.8 | 0.4 | 5 90 5 | F 85%; bends V₅F₂₆ groups |
| 288.0 | 34.7 | A | 13.9 | 0.1 | 1 98 0 | F 94%; bends V₅F₂₆ groups |
| 293.7 | 34.0 | A | 13.9 | 0.1 | 94 5 1 | F 82%, V 17%; bends V₅F₂₆ groups |
| 300.3 | 33.3 | A | 19.4 | 0.1 | 70 30 0 | F 84%; bends V₅F₂₆ groups |
| 305.6 | 32.7 | A | 25.0 | 0.2 | 16 61 22 | F 78%, V 20%; bends V₅F₂₆ groups |
| 306.5 | 32.6 | A | 10.0 | 0.1 | 9 42 50 | F 88%; bends V₅F₂₆ groups |
| 309.2 | 32.3 | A | 89.7 | 0.6 | 35 58 7 | F 77%, V 21%; bends V₅F₂₆ groups |
| 310.0 | 32.3 | A | 97.7 | 0.7 | 0 74 26 | F 79%, V 19%; bends V₅F₂₆ groups |
| 318.8 | 31.4 | A | 20.8 | 0.2 | 48 22 30 | F 94%; bends V₅F₂₆ groups |
| 326.3 | 30.6 | A | 21.9 | 0.2 | 6 20 73 | F 78%, V 20%; bends V₅F₂₆ groups |
| 329.7 | 30.3 | A | 16.3 | 0.1 | 26 9 65 | F 82%, V 17%; bends V₅F₂₆ groups |
| 333.1 | 30.0 | A | 8.73 | 0.1 | 85 15 0 | F 86%; bends V₅F₂₆ groups |
| 336.0 | 29.8 | A | 43.7 | 0.3 | 70 17 13 | F 80%, V 19%; bends V₅F₂₆ groups |
| 340.9 | 29.3 | A | 8.58 | 0.1 | 4 25 71 | F 76%, V 22%; bends V₅F₂₆ groups |
| 349.6 | 28.6 | A | 13.1 | 0.1 | 65 19 16 | F 72%, V 27%; bends V₅F₂₆ groups |
| 358.1 | 27.9 | A | 40.7 | 0.3 | 31 63 6 | F 72%, V 28%; stretches V–F |
| 387.2 | 25.8 | A | 43.4 | 0.3 | 33 67 0 | F 82%, V 18%; stretches V–F |
| 405.8 | 24.6 | A | 21.9 | 0.2 | 2 29 69 | F 72%, V 28%; stretches V–F |
| 434.8 | 23.0 | A | 29.5 | 0.2 | 7 38 55 | F 98%; stretches V–F out of phase |
| 463.2 | 21.6 | A | 139 | 1.0 | 34 4 62 | F 91%; stretches V–F out of phase |
| 474.6 | 21.1 | A | 852 | 6.2 | 5 73 22 | F 87%; stretches V–F out of phase |
| 481.1 | 20.8 | A | 493 | 3.6 | 2 55 43 | F 94%; stretches V–F out of phase |
| 487.1 | 20.5 | A | 61.7 | 0.4 | 39 38 23 | F 96%; stretches V–F |
| 489.3 | 20.4 | A | 283 | 2.0 | 33 21 45 | F 96%; stretches V–F |
| 512.8 | 19.5 | A | 143 | 1.0 | 3 75 22 | F 93%; stretches V–F |
| 551.3 | 18.1 | A | 629 | 4.6 | 42 54 4 | F 66%, V 34%; stretches V–F out of phase |
| 561.3 | 17.8 | A | 1191 | 8.6 | 8 69 23 | F 62%, V 37%; stretches V–F out of phase |
| 564.6 | 17.7 | A | 283 | 2.0 | 94 2 4 | F 66%, V 33%; stretches V–F out of phase |
| 575.1 | 17.4 | A | 91.3 | 0.7 | 68 26 6 | F 66%, V 34%; stretches V–F out of phase |
| 578.9 | 17.3 | A | 140 | 1.0 | 47 32 20 | F 74%, V 26%; stretches V–F out of phase |
| 590.1 | 16.9 | A | 646 | 4.7 | 89 10 1 | F 69%, V 31%; stretches V–F out of phase |
| 596.8 | 16.8 | A | 1213 | 8.8 | 11 11 78 | F 69%, V 31%; stretches V–F out of phase |
| 604.4 | 16.5 | A | 949 | 6.9 | 94 1 5 | F 76%, V 24%; stretches V–F out of phase |
| 627.1 | 15.9 | A | 468 | 3.4 | 4 4 93 | F 66%, V 34%; stretches V–F out of phase |
| 631.5 | 15.8 | A | 179 | 1.3 | 67 33 0 | F 77%, V 22%; stretches V–F |
| 636.8 | 15.7 | A | 492 | 3.6 | 49 38 13 | F 71%, V 29%; stretches V–F |
| 646.4 | 15.5 | A | 147 | 1.1 | 20 1 79 | F 91%; stretches V–F |
| 655.3 | 15.3 | A | 198 | 1.4 | 15 17 67 | F 93%; stretches V–F |
| 661.8 | 15.1 | A | 749 | 5.4 | 5 3 91 | F 68%, V 32%; stretches V–F out of phase |
| 665.2 | 15.0 | A | 48.5 | 0.4 | 28 30 42 | F 79%, V 21%; stretches V–F |
| 673.0 | 14.9 | A | 687 | 5.0 | 62 10 29 | F 68%, V 32%; stretches V–F out of phase |
| 682.5 | 14.7 | A | 9.69 | 0.1 | 44 55 2 | F 82%, V 18%; stretches V–F |
| 705.3 | 14.2 | A | 637 | 4.6 | 17 80 3 | F 62%, V 38%; stretches V–F out of phase |
| 744.0 | 13.4 | A | 39.5 | 0.3 | 71 25 4 | F 59%, V 41%; stretches V–F out of phase |

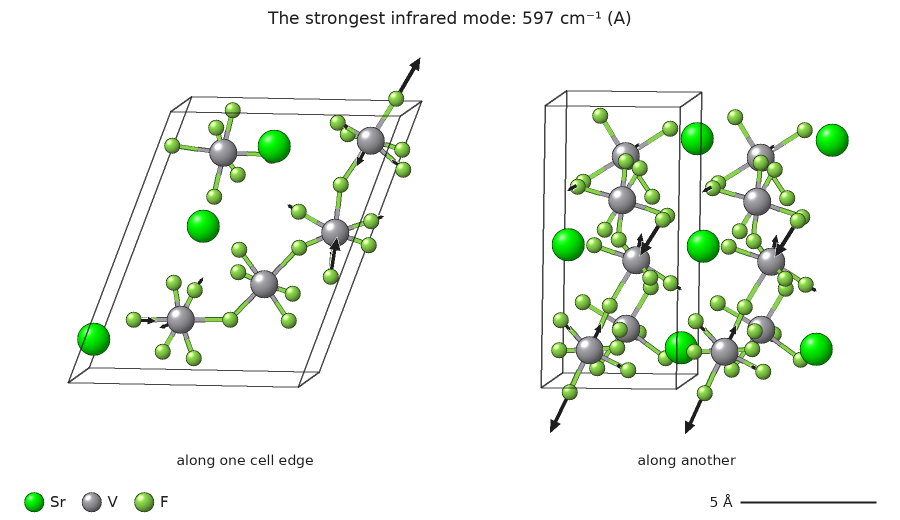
The strongest infrared mode of polymorph S2 of Sr3V5F26, at 597 cm⁻¹ (A). Its kinetic energy and motion: F 69%, V 31%; stretches V–F out of phase. The arrows give the atoms' displacements, much enlarged and seen along two edges of the cell. Those under 15% of the largest are left out.

## The spectrum

A line's oscillator tensor is S(αβ) = 4π(e²/4πε₀) p(α) p(β)/V, with e²/4πε₀ = 14.400 eV Å and V = 460.72 Å³, times 521.47² to put it in cm⁻². With ε∞, from the permittivity's run, in the last row:

| cm⁻¹ | S xx | yy | zz | yz | xz | xy |
| --- | --- | --- | --- | --- | --- | --- |
| 38.1 | 0 | 308 | 0 | 10 | 0 | 1 |
| 45.4 | 2133 | 131 | 526 | -263 | 1059 | -529 |
| 57.0 | 558 | 62 | 578 | -189 | 568 | -186 |
| 63.1 | 2526 | 51 | 22 | -33 | 234 | -357 |
| 67.6 | 1345 | 287 | 833 | 489 | 1058 | 621 |
| 75.2 | 2646 | 2036 | 509 | 1018 | 1161 | 2321 |
| 79.6 | 253 | 11 | 56 | -25 | 119 | -53 |
| 86.4 | 1179 | 125 | 19 | -49 | -151 | 383 |
| 87.6 | 105 | 2200 | 527 | -1076 | 235 | -480 |
| 93.0 | 174 | 1379 | 555 | -875 | 310 | -489 |
| 95.5 | 4256 | 32 | 267 | 93 | 1066 | 371 |
| 98.2 | 952 | 3339 | 1947 | 2550 | 1362 | 1783 |
| 102.2 | 5716 | 21 | 103 | 47 | -768 | -349 |
| 105.3 | 232 | 361 | 353 | 357 | 286 | 290 |
| 111.0 | 4180 | 1983 | 41 | -286 | 415 | -2879 |
| 114.3 | 651 | 1010 | 107 | 328 | -264 | -811 |
| 117.1 | 6072 | 14 | 3271 | -214 | 4457 | -292 |
| 117.7 | 371 | 3052 | 2102 | 2532 | 883 | 1064 |
| 120.7 | 4793 | 387 | 724 | -529 | -1863 | 1362 |
| 131.2 | 57 | 304 | 9 | 51 | 22 | 131 |
| 135.0 | 2868 | 11908 | 222 | -1627 | 799 | -5844 |
| 138.6 | 429 | 197 | 1930 | -617 | -910 | 291 |
| 139.9 | 4778 | 10 | 3215 | -179 | -3920 | 218 |
| 146.4 | 817 | 5 | 5456 | -165 | -2112 | 64 |
| 148.1 | 4196 | 1969 | 138 | -522 | 762 | -2875 |
| 149.4 | 403 | 528 | 7950 | 2048 | -1790 | -461 |
| 152.6 | 814 | 877 | 6714 | 2426 | -2338 | -845 |
| 158.8 | 267 | 1846 | 362 | 817 | -311 | -702 |
| 160.4 | 1496 | 4887 | 2583 | 3553 | -1966 | -2704 |
| 163.6 | 214 | 9399 | 1661 | -3951 | -596 | 1418 |
| 168.8 | 64 | 6268 | 943 | -2431 | -246 | 635 |
| 169.9 | 119 | 1548 | 468 | 851 | 236 | 430 |
| 172.4 | 579 | 654 | 220 | 379 | 357 | 615 |
| 176.1 | 303 | 5300 | 4 | -140 | -34 | 1268 |
| 183.3 | 0 | 3278 | 1204 | 1986 | 15 | 25 |
| 188.3 | 17 | 378 | 3168 | 1094 | 233 | 81 |
| 192.9 | 606 | 3923 | 1433 | -2371 | -932 | 1542 |
| 195.3 | 1309 | 2278 | 930 | -1455 | 1103 | -1727 |
| 204.6 | 1590 | 2158 | 3221 | -2636 | -2263 | 1852 |
| 210.9 | 52 | 3 | 743 | -47 | 196 | -12 |
| 214.5 | 778 | 273 | 8281 | -1504 | -2538 | 461 |
| 215.2 | 23 | 1838 | 641 | 1085 | -120 | -204 |
| 219.2 | 230 | 1278 | 46 | 243 | -103 | -542 |
| 227.7 | 461 | 769 | 224 | 415 | 322 | 595 |
| 233.1 | 835 | 5431 | 8389 | 6750 | 2646 | 2129 |
| 236.8 | 111 | 4981 | 4069 | 4502 | 671 | 743 |
| 240.5 | 3 | 804 | 391 | 560 | -32 | -47 |
| 246.0 | 42 | 68 | 1949 | 363 | 288 | 54 |
| 248.9 | 460 | 66 | 2 | 10 | -27 | -175 |
| 256.4 | 908 | 2513 | 111 | -528 | 317 | -1510 |
| 257.6 | 1 | 8435 | 3004 | -5034 | 57 | -96 |
| 264.8 | 340 | 0 | 978 | 19 | 577 | 11 |
| 270.4 | 4 | 4335 | 680 | 1717 | -50 | -125 |
| 275.4 | 578 | 2081 | 237 | 702 | 370 | 1096 |
| 277.7 | 1097 | 1929 | 11160 | 4639 | 3499 | 1455 |
| 283.1 | 308 | 6110 | 356 | 1476 | 332 | 1373 |
| 288.0 | 20 | 1497 | 4 | -78 | -9 | 175 |
| 293.7 | 1440 | 75 | 11 | -29 | 126 | -329 |
| 300.3 | 1480 | 636 | 7 | -65 | -99 | 971 |
| 305.6 | 449 | 1682 | 610 | -1013 | -524 | 869 |
| 306.5 | 94 | 457 | 546 | 500 | -226 | -207 |
| 309.2 | 3466 | 5717 | 640 | -1913 | -1490 | 4452 |
| 310.0 | 32 | 7872 | 2799 | 4694 | -298 | -499 |
| 318.8 | 1095 | 492 | 695 | 585 | -872 | -734 |
| 326.3 | 154 | 489 | 1758 | -927 | 520 | -274 |
| 329.7 | 469 | 155 | 1166 | 425 | 740 | 270 |
| 333.1 | 814 | 141 | 2 | 15 | -35 | -338 |
| 336.0 | 3345 | 829 | 610 | -711 | 1429 | -1666 |
| 340.9 | 35 | 237 | 668 | 398 | -153 | -91 |
| 349.6 | 928 | 275 | 230 | 252 | -462 | -505 |
| 358.1 | 1392 | 2812 | 256 | 848 | 596 | 1979 |
| 387.2 | 1569 | 3169 | 21 | 258 | -182 | -2230 |
| 405.8 | 44 | 694 | 1664 | -1075 | -271 | 175 |
| 434.8 | 232 | 1235 | 1760 | 1474 | 639 | 535 |
| 463.2 | 5108 | 661 | 9428 | 2496 | -6939 | -1837 |
| 474.6 | 4835 | 68431 | 20073 | 37062 | 9852 | 18190 |
| 481.1 | 1075 | 29548 | 23375 | 26281 | 5012 | 5635 |
| 487.1 | 2664 | 2571 | 1524 | 1979 | -2015 | -2617 |
| 489.3 | 10345 | 6616 | 14045 | -9639 | -12054 | 8273 |
| 512.8 | 456 | 11737 | 3456 | 6369 | 1256 | 2314 |
| 551.3 | 28940 | 37461 | 2550 | 9773 | 8590 | 32926 |
| 561.3 | 10357 | 89848 | 30306 | -52182 | -17716 | 30504 |
| 564.6 | 29016 | 617 | 1377 | 922 | -6321 | -4232 |
| 575.1 | 6836 | 2571 | 600 | 1242 | -2025 | -4193 |
| 578.9 | 7260 | 4963 | 3135 | -3944 | -4770 | 6003 |
| 590.1 | 62790 | 7092 | 842 | 2443 | -7269 | -21102 |
| 596.8 | 14823 | 14868 | 103177 | 39167 | -39108 | -14846 |
| 604.4 | 97737 | 827 | 5398 | 2113 | 22969 | 8991 |
| 627.1 | 1894 | 1828 | 47553 | -9324 | -9490 | 1861 |
| 631.5 | 13174 | 6419 | 4 | 156 | -223 | -9196 |
| 636.8 | 26328 | 20523 | 6999 | -11985 | 13575 | -23245 |
| 646.4 | 3240 | 164 | 12680 | 1442 | -6410 | -729 |
| 655.3 | 3281 | 3765 | 14614 | -7418 | 6924 | -3515 |
| 661.8 | 4292 | 2831 | 74926 | -14564 | 17932 | -3486 |
| 665.2 | 1507 | 1579 | 2232 | -1877 | -1834 | 1543 |
| 673.0 | 46297 | 7444 | 21476 | -12644 | 31532 | -18564 |
| 682.5 | 462 | 582 | 18 | 102 | -91 | -518 |
| 705.3 | 11632 | 55915 | 2207 | -11108 | 5066 | -25503 |
| 744.0 | 3056 | 1073 | 193 | -455 | -769 | 1811 |
| ε∞ | 2.365 | 2.421 | 2.398 | 0.003 | 0.011 | -0.019 |

Each line is a damped oscillator, which adds S/(ω₀² − ω² − iγω) to ε∞. A harmonic calculation gives no γ, so for drawing and tabulating the curves it is set to 3 cm⁻¹ plus 2% of ω₀, which is a setting and not a result. The peaks' heights rest on that, and their areas don't. With the complex index N = √ε, the reflectivity at normal incidence is |(N − 1)/(N + 1)|² and the absorption coefficient is 4πω Im N, with ω in cm⁻¹. Where a line is strong enough for its longitudinal frequency to lie well above it compared with the damping, the real part of the permittivity along its polarisation is negative over much of the range between the two, so light of that polarisation is strongly reflected there (a reststrahlen band), with a peak reflectivity that depends on the assumed damping. The permittivity has off-diagonal entries, which mix the polarisations, so these curves from its diagonal are approximate.

| cm⁻¹ | ε xx (real, imaginary) | ε yy (real, imaginary) | ε zz (real, imaginary) | Reflectivity along x, y, z (%) | Mean absorption (cm⁻¹) |
| --- | --- | --- | --- | --- | --- |
| 10 | 9.93, 0.05 | 8.93, 0.03 | 7.69, 0.02 | 26.9 24.9 22.1 | 0.690 |
| 20 | 10.34, 0.13 | 9.11, 0.06 | 7.83, 0.05 | 27.6 25.2 22.4 | 3.29 |
| 30 | 11.29, 0.31 | 9.58, 0.19 | 8.13, 0.10 | 29.3 26.2 23.1 | 11.9 |
| 40 | 14.39, 1.66 | 8.48, 1.24 | 9.02, 0.46 | 34.2 24.2 25.1 | 84.7 |
| 50 | 7.91, 2.48 | 9.26, 0.35 | 7.73, 0.77 | 24.0 25.6 22.3 | 132 |
| 60 | 13.45, 4.76 | 10.39, 0.54 | 7.39, 1.22 | 34.4 27.8 21.8 | 238 |
| 70 | 7.04, 4.59 | 11.84, 1.74 | 6.90, 1.74 | 25.7 30.5 21.0 | 412 |
| 80 | 6.37, 3.34 | 9.59, 2.03 | 7.75, 0.91 | 22.3 26.9 22.4 | 379 |
| 90 | 10.90, 3.94 | 9.38, 4.91 | 9.04, 1.86 | 30.5 29.4 25.7 | 631 |
| 100 | 9.07, 11.05 | 5.33, 5.79 | 6.40, 3.58 | 38.2 26.6 22.8 | 1435 |
| 110 | 7.71, 10.10 | 10.32, 4.98 | 9.65, 1.85 | 36.4 30.7 26.9 | 1213 |
| 120 | -2.28, 13.15 | 5.89, 4.89 | 4.28, 5.93 | 50.6 24.9 26.6 | 2497 |
| 130 | 1.66, 3.09 | 13.11, 5.10 | 8.92, 1.80 | 16.7 34.3 25.4 | 1063 |
| 140 | 0.36, 8.58 | 2.09, 5.04 | 10.52, 8.70 | 38.8 24.9 35.6 | 2685 |
| 150 | -2.94, 5.74 | 7.21, 4.82 | 3.18, 16.33 | 47.6 26.4 47.4 | 3529 |
| 160 | -0.82, 2.72 | 10.60, 12.22 | -0.25, 6.05 | 31.3 40.2 34.8 | 3215 |
| 170 | 0.32, 1.15 | -0.67, 10.83 | 0.57, 2.78 | 11.5 44.8 19.0 | 2937 |
| 180 | 0.99, 0.57 | -0.36, 4.97 | 3.66, 1.69 | 1.8 32.6 12.4 | 1766 |
| 190 | 2.34, 0.86 | 2.09, 3.97 | 3.14, 3.63 | 5.8 20.4 18.6 | 1818 |
| 200 | 1.93, 1.03 | 0.83, 2.42 | 4.15, 2.19 | 5.2 15.5 15.0 | 1515 |
| 210 | 1.83, 0.79 | 2.41, 1.72 | 5.07, 3.85 | 4.0 9.4 21.3 | 1421 |
| 220 | 2.06, 0.58 | 2.94, 2.17 | 1.36, 2.73 | 4.0 12.3 15.4 | 1580 |
| 230 | 2.51, 0.68 | 5.21, 3.47 | 5.02, 4.17 | 5.9 20.5 22.1 | 1740 |
| 240 | 2.54, 0.37 | 1.28, 3.39 | 0.06, 3.33 | 5.5 19.2 24.9 | 2488 |
| 250 | 2.93, 0.52 | 4.19, 2.10 | 1.57, 1.59 | 7.3 14.9 8.0 | 1283 |
| 260 | 2.92, 0.50 | 1.24, 4.42 | 2.08, 1.96 | 7.2 24.1 10.2 | 2245 |
| 270 | 3.35, 0.45 | 3.04, 3.46 | 3.47, 2.01 | 8.8 17.8 12.9 | 1727 |
| 280 | 3.17, 0.77 | 2.40, 3.61 | 0.09, 4.10 | 8.6 18.5 27.6 | 3069 |
| 290 | 3.69, 0.71 | 1.29, 2.00 | 1.14, 0.84 | 10.4 11.0 3.3 | 1569 |
| 300 | 3.58, 1.20 | 3.47, 1.92 | 2.45, 0.72 | 10.9 12.6 5.8 | 1305 |
| 310 | 2.89, 1.65 | 1.24, 5.50 | 2.22, 1.76 | 10.2 28.3 9.3 | 3249 |
| 320 | 2.94, 0.83 | 0.52, 1.33 | 2.33, 0.92 | 7.9 10.3 6.0 | 1622 |
| 330 | 3.46, 1.00 | 1.66, 0.77 | 2.19, 1.06 | 10.1 3.4 6.1 | 1250 |
| 340 | 2.56, 0.94 | 2.17, 0.61 | 2.35, 0.61 | 6.8 4.5 5.1 | 984 |
| 350 | 2.98, 0.61 | 2.83, 0.58 | 2.66, 0.32 | 7.6 6.9 5.9 | 654 |
| 360 | 2.94, 0.54 | 2.69, 0.92 | 2.95, 0.24 | 7.3 7.2 7.1 | 759 |
| 370 | 3.24, 0.22 | 3.12, 0.38 | 3.25, 0.16 | 8.2 7.9 8.2 | 329 |
| 380 | 3.57, 0.26 | 3.73, 0.51 | 3.54, 0.16 | 9.6 10.4 9.4 | 387 |
| 390 | 3.45, 0.41 | 3.46, 0.82 | 3.83, 0.19 | 9.2 9.8 10.5 | 618 |
| 400 | 3.67, 0.18 | 3.92, 0.42 | 4.17, 0.34 | 9.9 11.0 11.8 | 394 |
| 410 | 3.90, 0.15 | 4.29, 0.41 | 4.10, 0.43 | 10.8 12.3 11.6 | 415 |
| 420 | 4.14, 0.16 | 4.86, 0.39 | 4.51, 0.31 | 11.7 14.2 13.0 | 353 |
| 430 | 4.40, 0.20 | 5.53, 0.59 | 5.01, 0.52 | 12.6 16.4 14.8 | 520 |
| 440 | 4.67, 0.26 | 6.12, 0.77 | 5.23, 0.64 | 13.5 18.2 15.5 | 656 |
| 450 | 5.10, 0.40 | 7.40, 1.12 | 6.14, 0.87 | 15.0 21.7 18.3 | 885 |
| 460 | 5.54, 1.09 | 9.55, 2.53 | 7.24, 2.40 | 16.8 27.1 22.5 | 2071 |
| 470 | 5.26, 1.35 | 11.96, 9.11 | 7.16, 4.29 | 16.3 37.2 25.3 | 4534 |
| 480 | 5.18, 1.66 | 0.02, 12.12 | 3.75, 6.87 | 16.6 45.4 29.4 | 8543 |
| 490 | 4.25, 2.44 | -1.88, 5.00 | 0.74, 4.46 | 15.9 41.3 26.0 | 7892 |
| 500 | 4.24, 0.91 | 0.57, 2.17 | 1.47, 1.56 | 12.6 15.5 7.8 | 3598 |
| 510 | 5.11, 0.67 | 2.35, 2.58 | 2.75, 1.20 | 15.2 13.6 8.2 | 2683 |
| 520 | 5.90, 0.70 | 2.36, 1.83 | 3.25, 0.84 | 17.6 9.9 9.0 | 2037 |
| 530 | 6.96, 0.98 | 4.22, 1.62 | 4.19, 0.72 | 20.6 13.8 12.2 | 1659 |
| 540 | 8.48, 1.96 | 6.59, 2.91 | 5.23, 0.97 | 24.7 21.9 15.8 | 2486 |
| 550 | 8.84, 5.41 | 7.48, 8.31 | 6.42, 2.00 | 29.4 33.2 20.2 | 6040 |
| 560 | 7.32, 6.44 | 1.69, 13.31 | 6.00, 4.71 | 29.6 44.8 24.6 | 10380 |
| 570 | 5.30, 5.74 | -4.45, 5.97 | 4.55, 2.99 | 26.5 55.0 18.1 | 10094 |
| 580 | 7.17, 6.30 | -2.28, 3.24 | 6.63, 3.25 | 29.2 46.0 22.6 | 8429 |
| 590 | 6.18, 11.50 | -0.94, 2.99 | 8.89, 7.36 | 38.8 32.7 32.5 | 10955 |
| 600 | 2.44, 12.74 | -1.54, 2.58 | -0.19, 11.07 | 43.1 40.1 44.3 | 15520 |
| 610 | -5.49, 8.90 | -0.65, 1.30 | -0.33, 4.53 | 56.8 31.7 31.2 | 13817 |
| 620 | -2.66, 3.94 | 0.59, 1.28 | 2.60, 4.58 | 47.6 9.3 22.5 | 9666 |
| 630 | -0.67, 4.56 | 1.14, 2.45 | 0.43, 6.24 | 33.3 14.4 33.0 | 11126 |
| 640 | -2.28, 4.24 | -0.48, 2.58 | 0.99, 4.36 | 44.2 27.3 24.7 | 11929 |
| 650 | -1.31, 2.55 | -0.02, 1.40 | 2.22, 5.50 | 37.4 18.2 26.4 | 9935 |
| 660 | -0.05, 2.76 | 0.43, 1.40 | 0.17, 9.26 | 23.5 11.7 40.5 | 11152 |
| 670 | -0.20, 4.63 | 0.67, 1.45 | -4.44, 6.10 | 30.8 9.9 54.8 | 13147 |
| 680 | -2.91, 3.03 | 0.83, 1.21 | -4.44, 2.79 | 52.8 7.0 66.2 | 13251 |
| 690 | -1.92, 1.37 | 1.73, 1.46 | -3.00, 1.27 | 56.3 7.2 71.2 | 10834 |
| 700 | -1.06, 1.31 | 2.14, 3.58 | -2.00, 0.83 | 41.2 18.5 69.1 | 10616 |
| 710 | -1.33, 1.14 | -1.66, 3.71 | -1.48, 0.60 | 49.9 39.6 68.5 | 12417 |
| 720 | -0.92, 0.55 | -1.53, 1.30 | -1.00, 0.38 | 57.9 50.9 69.3 | 10089 |
| 730 | -0.46, 0.38 | -0.79, 0.62 | -0.61, 0.28 | 50.4 50.9 65.6 | 7578 |
| 740 | -0.16, 0.42 | -0.32, 0.41 | -0.31, 0.23 | 31.4 40.9 56.9 | 5563 |
| 750 | -0.11, 0.33 | -0.06, 0.29 | -0.08, 0.18 | 32.2 30.6 42.6 | 4008 |
| 760 | 0.10, 0.20 | 0.19, 0.19 | 0.12, 0.15 | 20.9 14.2 20.6 | 2016 |
| 770 | 0.29, 0.14 | 0.38, 0.14 | 0.29, 0.12 | 8.8 5.6 9.0 | 1137 |
| 780 | 0.45, 0.11 | 0.54, 0.11 | 0.44, 0.10 | 4.0 2.4 4.3 | 782 |
| 790 | 0.58, 0.10 | 0.67, 0.09 | 0.56, 0.09 | 1.9 1.1 2.1 | 594 |
| 800 | 0.69, 0.08 | 0.78, 0.08 | 0.67, 0.08 | 0.9 0.4 1.0 | 476 |
| 810 | 0.79, 0.07 | 0.88, 0.07 | 0.77, 0.07 | 0.4 0.1 0.5 | 396 |
| 820 | 0.88, 0.06 | 0.96, 0.06 | 0.86, 0.06 | 0.1 0.0 0.2 | 337 |
| 830 | 0.96, 0.06 | 1.04, 0.05 | 0.94, 0.06 | 0.0 0.0 0.0 | 292 |
| 840 | 1.03, 0.05 | 1.11, 0.05 | 1.01, 0.05 | 0.0 0.1 0.0 | 257 |
| 850 | 1.10, 0.05 | 1.17, 0.04 | 1.08, 0.05 | 0.1 0.2 0.0 | 229 |
| 860 | 1.16, 0.04 | 1.22, 0.04 | 1.14, 0.04 | 0.1 0.3 0.1 | 206 |
| 870 | 1.21, 0.04 | 1.27, 0.04 | 1.19, 0.04 | 0.2 0.4 0.2 | 186 |
| 880 | 1.26, 0.04 | 1.32, 0.03 | 1.24, 0.04 | 0.3 0.5 0.3 | 170 |
| 890 | 1.30, 0.03 | 1.36, 0.03 | 1.29, 0.03 | 0.4 0.6 0.4 | 156 |
| 900 | 1.35, 0.03 | 1.40, 0.03 | 1.34, 0.03 | 0.6 0.7 0.5 | 144 |

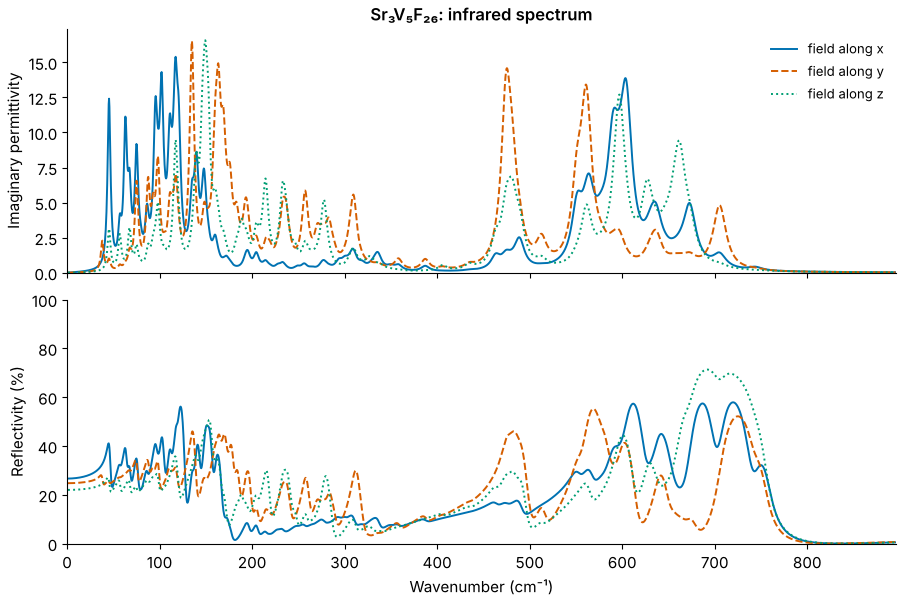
The imaginary permittivity (top) and the reflectivity at normal incidence (bottom) of polymorph S2 of Sr3V5F26, for light polarised along each Cartesian axis. Each line has an assumed width of 3 cm⁻¹ plus 2% of its frequency.

Without damping, the widest bands of negative permittivity are 706–738 cm⁻¹ along x; 706–742 cm⁻¹ along y; 706–743 cm⁻¹ along z.

## Error bars

The whole strength is 13827 ± 1 km/mol per formula unit. Worked out again, it changes by 0.5 with the field's response from the other k-mesh.

The error bars are numerical, and rounded up. They leave out the functional's own error, which is usually the larger, and all effects of temperature.

## Limits

Widths are assumed. Overtones, combinations, free carriers and the shifts that a powder's grains cause are left out.
